# The orderings of La2CeZn3Pb3Br21 on framework F1

The nominal charges in La2CeZn3Pb3Br21 are La +3, Ce +3, Zn +2, Pb +2 and Br -1. This lists ways in which its elements can be arranged on one framework, each relaxed, atoms and cell together. These energies come from a learned interatomic potential, not from DFT, and are for static structures at zero pressure.

Framework F1 was taken from state S1. In its cell of 60 atoms, La, Ce and Pb share sites, which gives 13860 arrangements. With the shared sites taken as alike it has space group P1, and 3 symmetry operations map the cell on itself. 1908 distinct ones were relaxed. A lattice cluster expansion proposed most of them, by importance sampling, but every energy is the potential's own.

The mean cell, in Å and degrees: a 10.376, b 12.117, c 15.759, α 67.1, β 77.6, γ 89.1
Its other atoms, in fractional coordinates:
Zn 0.802 0.801 0.705
Zn 0.304 0.672 0.791
Zn 0.136 0.467 0.038
Zn 0.640 0.339 0.124
Zn 0.470 0.134 0.372
Zn 0.971 0.005 0.458
Br 0.769 0.084 0.798
Br 0.871 0.722 0.970
Br 0.609 0.773 0.824
Br 0.512 0.837 0.044
Br 0.005 0.886 0.710
Br 0.860 0.600 0.711
Br 0.944 0.242 0.897
Br 0.096 0.543 0.875
Br 0.501 0.274 0.735
Br 0.550 0.715 0.283
Br 0.701 0.458 0.961
Br 0.593 0.491 0.192
Br 0.367 0.792 0.627
Br 0.193 0.496 0.645
Br 0.103 0.751 0.131
Br 0.204 0.387 0.302
Br 0.942 0.441 0.157
Br 0.846 0.502 0.376
Br 0.339 0.552 0.043
Br 0.193 0.266 0.045
Br 0.275 0.913 0.228
Br 0.431 0.209 0.208
Br 0.834 0.940 0.068
Br 0.881 0.380 0.618
Br 0.032 0.124 0.294
Br 0.925 0.157 0.525
Br 0.442 0.501 0.822
Br 0.527 0.162 0.979
Br 0.437 0.420 0.464
Br 0.538 0.055 0.636
Br 0.276 0.106 0.490
Br 0.181 0.169 0.711
Br 0.672 0.219 0.376
Br 0.527 0.933 0.377
Br 0.609 0.578 0.561
Br 0.763 0.876 0.542
Br 0.169 0.609 0.399
Br 0.215 0.046 0.952
Br 0.111 0.834 0.489
Br 0.258 0.824 0.859
Br 0.776 0.166 0.156
Br 0.861 0.828 0.310
The shared sites:
1 0.229 0.323 0.830
2 0.493 0.991 0.839
3 0.893 0.654 0.500
4 0.161 0.324 0.504
5 0.559 0.989 0.164
6 0.827 0.659 0.173
7 0.379 0.680 0.490
8 0.331 0.627 0.201
9 0.716 0.346 0.824
10 0.664 0.296 0.535
11 0.046 0.015 0.156
12 0.999 0.964 0.866

Each line gives the elements on the shared sites in that order, the space group before relaxing if it isn't P1, the number of arrangements that symmetry makes the same as this one, the relaxed volume in Å³/atom, and the energy in meV per atom above the lowest state of La2CeZn3Pb3Br21 that the search found. These are the 100 lowest of the 1908, in no order.

La La Pb La La Ce Pb Ce Pb Pb Pb Pb, ×3, 29.71, +4.9
Pb Ce La La Ce La Pb Pb Pb La Pb Pb, ×3, 29.73, +4.7
Pb La La Pb Ce La Pb Pb Pb Ce Pb La, ×3, 29.67, +5.4
La Pb La La Ce Pb Pb La Pb Pb Pb Ce, ×3, 29.72, +5.1
La Pb Ce Pb La Pb Pb La Pb La Pb Ce, ×3, 29.67, +4.1
La Ce La Ce Pb La Pb La Pb Pb Pb Pb, ×3, 29.76, +2.5
Ce Pb Ce Pb La La Pb Pb Pb La Pb La, ×3, 29.73, +4.9
Pb Ce La Pb La La Pb Pb Pb Ce Pb La, ×3, 29.67, +5.4
Ce Pb La Pb La Pb Pb La Pb Ce Pb La, ×3, 29.67, +4.1
La Pb La Pb La La Pb Pb Pb Ce Pb Ce, ×3, 29.71, +5.2
La Ce La Pb La La Pb Pb Pb Ce Pb Pb, ×3, 29.78, +3.9
Pb La Ce La Pb La Pb Ce Pb Pb Pb La, ×3, 29.67, +4.4
Ce Ce La La Pb La Pb Pb Pb Pb Pb La, ×3, 29.72, +4.6
La Ce Pb La Pb La Pb La Pb Ce Pb Pb, ×3, 29.68, +4.3
Ce Pb La La La Pb Pb Ce Pb Pb Pb La, ×3, 29.72, +5.0
La Pb Ce La Pb Ce Pb La Pb Pb Pb La, ×3, 29.68, +5.1
La Ce La La Pb La Pb Ce Pb Pb Pb Pb, ×3, 29.77, +2.9
La Ce Pb La Pb La Pb Ce Pb La Pb Pb, ×3, 29.68, +4.4
La La Ce La Ce Pb Pb La Pb Pb Pb Pb, ×3, 29.78, +3.6
La La La Ce Pb La Pb Pb Pb Pb Pb Ce, ×3, 29.72, +5.0
La Ce La Pb Ce La Pb Pb Pb Pb Pb La, ×3, 29.75, +5.4
La Ce La Pb Ce Pb Pb La Pb La Pb Pb, ×3, 29.73, +4.7
La Ce La La Pb Ce Pb Pb Pb Pb Pb La, ×3, 29.72, +4.7
La Ce La Ce La La Pb Pb Pb Pb Pb Pb, ×3, 29.84, 0.0
Pb La Pb Ce Ce La Pb Pb Pb La Pb La, ×3, 29.68, +4.3
Ce La Pb La La La Pb Ce Pb Pb Pb Pb, ×3, 29.71, +5.2
Ce La Ce La Pb La Pb Pb Pb Pb Pb La, ×3, 29.72, +4.8
Ce Pb La Pb La Ce Pb Pb Pb La Pb La, ×3, 29.73, +4.9
Pb La Pb La Pb Ce Pb Ce Pb La Pb La, ×3, 29.60, +4.9
La La Pb La Pb Ce Pb Ce Pb La Pb Pb, ×3, 29.68, +4.4
La La La La Pb Ce Pb Ce Pb Pb Pb Pb, ×3, 29.77, +2.8
La Pb Ce Ce La Pb Pb La Pb Pb Pb La, ×3, 29.73, +4.7
La La La Pb Ce Ce Pb Pb Pb Pb Pb La, ×3, 29.75, +5.3
Ce Pb La La La Pb Pb La Pb Pb Pb Ce, ×3, 29.72, +4.8
Pb Ce Pb La La La Pb Pb Pb La Pb Ce, ×3, 29.68, +4.3
Ce La Pb Ce Pb La Pb La Pb La Pb Pb, ×3, 29.68, +4.2
Ce Pb La La Pb Ce Pb La Pb Pb Pb La, ×3, 29.68, +5.2
Ce La Pb La Ce Pb Pb La Pb La Pb Pb, ×3, 29.67, +5.1
Pb La La La Ce La Pb Pb Pb Pb Pb Ce, ×3, 29.76, +2.9
La Pb La Pb Ce Pb Pb Ce Pb La Pb La, ×3, 29.67, +4.0
Pb La La La Ce Ce Pb Pb Pb La Pb Pb, ×3, 29.72, +4.6
Ce La La Ce La La Pb Pb Pb Pb Pb Pb, ×3, 29.83, +0.1
La La La Pb La Ce Pb Pb Pb Ce Pb Pb, ×3, 29.78, +3.9
La La La Ce Pb Ce Pb La Pb Pb Pb Pb, ×3, 29.77, +2.5
Pb La La Pb Ce La Pb Pb Pb La Pb Ce, ×3, 29.67, +5.2
La Pb Ce La Ce La Pb Pb Pb Pb Pb La, ×3, 29.78, +3.7
Ce La La La Pb Ce Pb Pb Pb Pb Pb La, ×3, 29.73, +4.8
Pb La Ce La La La Pb Pb Pb Pb Pb Ce, ×3, 29.76, +2.9
La Ce La La Ce Pb Pb Pb Pb La Pb Pb, ×3, 29.76, +5.3
La La Ce Pb La Ce Pb Pb Pb La Pb Pb, ×3, 29.77, +3.5
Pb La Pb Ce La La Pb Pb Pb La Pb Ce, ×3, 29.68, +4.4
Ce La La Ce La Pb Pb La Pb Pb Pb Pb, ×3, 29.77, +3.6
Pb La Pb La Ce Ce Pb Pb Pb La Pb La, ×3, 29.68, +4.1
La La Ce Ce La Pb Pb Pb Pb La Pb Pb, ×3, 29.76, +5.4
La La Pb La Ce Ce Pb Pb Pb La Pb Pb, ×3, 29.76, +2.5
La La La La Ce Ce Pb Pb Pb Pb Pb Pb, ×3, 29.84, 0.0
Ce Ce La Pb La La Pb Pb Pb La Pb Pb, ×3, 29.77, +3.5
Pb La Pb La La La Pb Pb Pb Ce Pb Ce, ×3, 29.68, +4.7
La Ce Pb La Ce La Pb La Pb Pb Pb Pb, ×3, 29.73, +4.7
La La Ce La Pb Ce Pb La Pb Pb Pb Pb, ×3, 29.76, +2.6
La Pb La Ce La Pb Pb Ce Pb Pb Pb La, ×3, 29.72, +5.0
La La La La Pb Ce Pb Pb Pb Pb Pb Ce, ×3, 29.72, +5.0
La Ce La Ce Pb La Pb Pb Pb Pb Pb La, ×3, 29.72, +4.7
La Pb Ce La Ce Pb Pb La Pb Pb Pb La, ×3, 29.73, +4.9
Pb La La Pb Ce Ce Pb Pb Pb La Pb La, ×3, 29.67, +4.9
La Pb Ce Ce La La Pb Pb Pb Pb Pb La, ×3, 29.77, +3.5
Ce Ce La Pb Pb La Pb La Pb La Pb Pb, ×3, 29.68, +5.4
La Ce La Pb La Ce Pb Pb Pb La Pb Pb, ×3, 29.78, +3.6
Ce La La La La Pb Pb Ce Pb Pb Pb Pb, ×3, 29.77, +4.0
Pb Ce La Pb La Ce Pb Pb Pb La Pb La, ×3, 29.68, +5.1
La Pb La Pb Ce La Pb Pb Pb Ce Pb La, ×3, 29.71, +5.0
Ce La La La Ce La Pb Pb Pb Pb Pb Pb, ×3, 29.84, +0.2
Ce La Pb La Ce La Pb Pb Pb La Pb Pb, ×3, 29.76, +2.7
La Ce La La Pb Ce Pb La Pb Pb Pb Pb, ×3, 29.77, +2.6
Pb La Pb Ce Pb La Pb La Pb La Pb Ce, ×3, 29.60, +5.0
Ce Ce Pb La La La Pb Pb Pb La Pb Pb, ×3, 29.76, +2.4
Ce La La Pb La Pb Pb La Pb Ce Pb Pb, ×3, 29.72, +5.0
La Ce Pb La Pb Ce Pb La Pb La Pb Pb, ×3, 29.68, +4.2
La La Pb La Ce Pb Pb La Pb Ce Pb Pb, ×3, 29.68, +5.2
La La Ce Pb La Pb Pb La Pb Ce Pb Pb, ×3, 29.73, +5.0
Ce Pb Ce La La Pb Pb La Pb Pb Pb La, ×3, 29.72, +4.8
Pb Ce Ce La La La Pb Pb Pb Pb Pb La, ×3, 29.76, +2.6
Pb La La Ce Ce La Pb Pb Pb La Pb Pb, ×3, 29.71, +4.8
La Pb La Pb La Pb Pb Ce Pb La Pb Ce, ×3, 29.66, +4.2
Ce La La La La Ce Pb Pb Pb Pb Pb Pb, ×3, 29.84, +0.2
Ce La Pb La La Ce Pb Pb Pb La Pb Pb, ×3, 29.76, +2.6
La Pb La Ce La Pb Pb La Pb Pb Pb Ce, ×3, 29.72, +5.0
Ce Pb La Ce Pb La Pb La Pb Pb Pb La, ×3, 29.68, +4.9
Ce Pb Ce Pb La Pb Pb La Pb La Pb La, ×3, 29.67, +4.1
La Ce Ce Pb La La Pb Pb Pb La Pb Pb, ×3, 29.78, +3.7
Pb La Ce La La La Pb Pb Pb Ce Pb Pb, ×3, 29.72, +5.0
Pb La Pb La Pb La Pb Ce Pb Ce Pb La, ×3, 29.59, +5.1
La La Ce Pb Ce La Pb Pb Pb La Pb Pb, ×3, 29.78, +3.7
La Pb La La Ce La Pb Pb Pb Pb Pb Ce, ×3, 29.78, +4.0
La Ce Pb La Ce La Pb Pb Pb La Pb Pb, ×3, 29.77, +2.5
La La Pb Ce Pb La Pb Ce Pb La Pb Pb, ×3, 29.68, +4.4
La La La Ce Pb La Pb Ce Pb Pb Pb Pb, ×3, 29.77, +2.8
Ce La La Pb La Ce Pb Pb Pb La Pb Pb, ×3, 29.77, +3.6
La La La La Ce Pb Pb Ce Pb Pb Pb Pb, ×3, 29.78, +3.8
La La La Ce Pb Ce Pb Pb Pb Pb Pb La, ×3, 29.72, +4.7

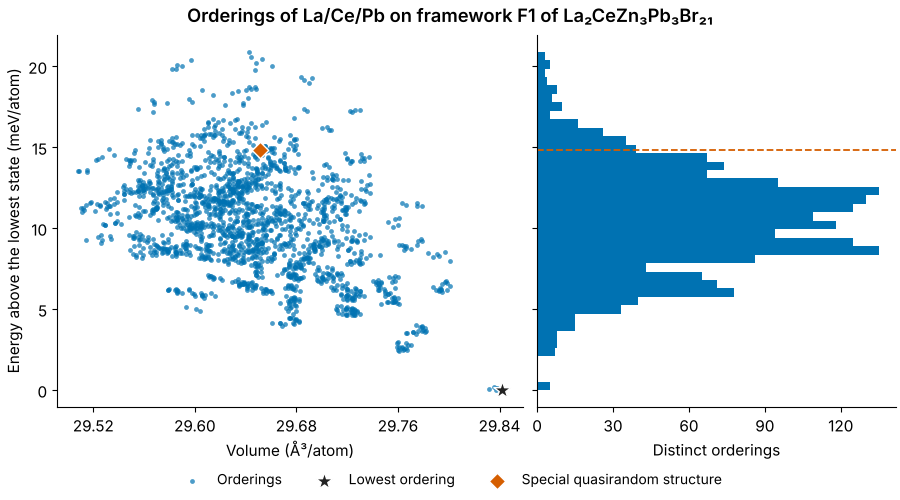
A sample of 1,908 orderings of La/Ce/Pb in the 60-atom cell of framework F1, weighted towards low energies, lies from 0.0 to +20.9 meV/atom once relaxed. The special quasirandom structure lies at +14.8.
